# Inelastic neutron scattering: LiInAgAuI6, polymorph F1

The nominal charges in LiInAgAuI6 are Li +1, In +3, Ag +1, Au +1 and I -1.

The phonons here are calculated in the learned interatomic potential that was used for the structure search.

A neutron that creates a phonon loses that phonon's energy, so the scattering at each momentum transfer Q maps the spectrum. For one mode of angular frequency ω and eigenvector e, the strength is |Σ b·exp(−Q·U·Q/2)·(Q·e)/√m|²·(n + 1)·ħ/(2ω). Σ runs over the primitive cell's N atoms, b is the natural element's coherent scattering length in pymatgen's table, U the atom's mean square displacement, m its mass and n the mode's occupation. The dynamical matrix is taken at Q with the atoms' positions in its phases, so e already holds the phase factor through which the atoms interfere. S(Q, E) is the sum of the strengths in an energy bin, averaged over the directions of Q, and divided by N and by the bin's width. Modes under 0.1 THz are left out.

Polymorph F1 is an ensemble of orderings. This covers ordering F1-1 (P1, 20 atoms) and ordering S9 (P1, 20 atoms), which stand for 69% and 29% of its weight at 300 K, each for itself and for any uncalculated orderings that are assigned to it.

## Ordering F1-1

The phonons are the learned potential's, from a supercell of 1200 atoms. In each of 40 shells of Q, 0.25 1/Å thick, 100 vectors were drawn at random. The table gives S(Q, E) in thousandths of fm² per meV and atom, averaged over ranges of Q in 1/Å. Empty rows are skipped. Below the optical modes the scattering comes from few of the vectors, and is the least sure. Warming fills the low modes, but its thermal factor also weakens every one-phonon line, so the warm spectrum can lie under the cold one at high energies.

| Energy (meV) | 20 K, Q 0 to 2 | 20 K, Q 2 to 4 | 20 K, Q 4 to 6 | 20 K, Q 6 to 8 | 20 K, Q 8 to 10 | 300 K, Q 2 to 10 |
| --- | --- | --- | --- | --- | --- | --- |
| 0.0 to 1.0 | 4.5 | 26.2 | 68.8 | 130.9 | 230.1 | 274.2 |
| 1.0 to 2.1 | 10.0 | 59.9 | 197.1 | 341.8 | 463.5 | 545.6 |
| 2.1 to 3.1 | 18.2 | 158.0 | 406.6 | 720.7 | 1056.2 | 958.1 |
| 3.1 to 4.2 | 16.7 | 147.8 | 376.4 | 659.0 | 941.6 | 725.4 |
| 4.2 to 5.2 | 13.6 | 117.8 | 296.8 | 512.7 | 747.2 | 475.3 |
| 5.2 to 6.3 | 9.6 | 68.9 | 176.7 | 321.7 | 456.8 | 246.4 |
| 6.3 to 7.3 | 6.2 | 48.3 | 121.8 | 218.4 | 316.2 | 153.9 |
| 7.3 to 8.4 | 3.2 | 26.4 | 68.1 | 119.6 | 175.7 | 79.2 |
| 8.4 to 9.4 | 2.0 | 14.9 | 38.0 | 66.5 | 92.9 | 36.1 |
| 9.4 to 10.5 | 2.7 | 17.3 | 41.2 | 74.2 | 106.0 | 37.2 |
| 10.5 to 11.5 | 2.0 | 9.4 | 26.0 | 44.5 | 66.8 | 19.0 |
| 11.5 to 12.5 | 2.5 | 13.8 | 33.7 | 59.4 | 90.5 | 25.9 |
| 12.5 to 13.6 | 0.2 | 1.5 | 3.0 | 4.3 | 7.1 | 2.4 |
| 14.6 to 15.7 | 2.4 | 11.4 | 26.2 | 48.1 | 72.7 | 17.0 |
| 16.7 to 17.8 | 1.1 | 8.2 | 20.1 | 35.0 | 52.8 | 14.2 |
| 18.8 to 19.9 | 1.2 | 7.0 | 17.8 | 30.8 | 49.7 | 11.4 |
| 20.9 to 22.0 | 0.0 | 0.1 | 0.2 | 0.2 | 0.4 | 0.1 |
| 22.0 to 23.0 | 1.8 | 8.0 | 20.0 | 37.6 | 57.2 | 13.2 |
| 23.0 to 24.1 | 0.5 | 1.9 | 5.4 | 9.4 | 15.6 | 3.3 |
| 24.1 to 25.1 | 0.8 | 3.5 | 8.8 | 16.8 | 25.6 | 5.6 |
| 25.1 to 26.1 | 1.6 | 5.0 | 14.9 | 29.3 | 43.1 | 7.9 |
| 29.3 to 30.3 | 0.0 | 0.1 | 0.3 | 0.6 | 0.8 | 0.1 |
| 30.3 to 31.4 | 0.5 | 3.7 | 8.6 | 12.3 | 12.9 | 2.9 |
| 31.4 to 32.4 | 0.1 | 0.5 | 1.3 | 1.6 | 1.9 | 0.4 |
| 33.5 to 34.5 | 0.2 | 2.0 | 4.3 | 7.2 | 7.5 | 1.7 |
| 34.5 to 35.6 | 1.0 | 7.5 | 17.2 | 26.6 | 29.1 | 6.7 |
| 35.6 to 36.6 | 0.4 | 2.6 | 5.9 | 8.5 | 9.8 | 2.2 |
| 36.6 to 37.6 | 0.1 | 0.9 | 1.7 | 2.4 | 3.0 | 0.6 |
| 37.6 to 38.7 | 0.4 | 3.0 | 7.1 | 9.7 | 12.6 | 2.3 |
| 38.7 to 39.7 | 0.0 | 0.1 | 0.1 | 0.2 | 0.2 | 0.0 |
| 39.7 to 40.8 | 0.5 | 3.4 | 8.0 | 11.5 | 14.7 | 2.8 |

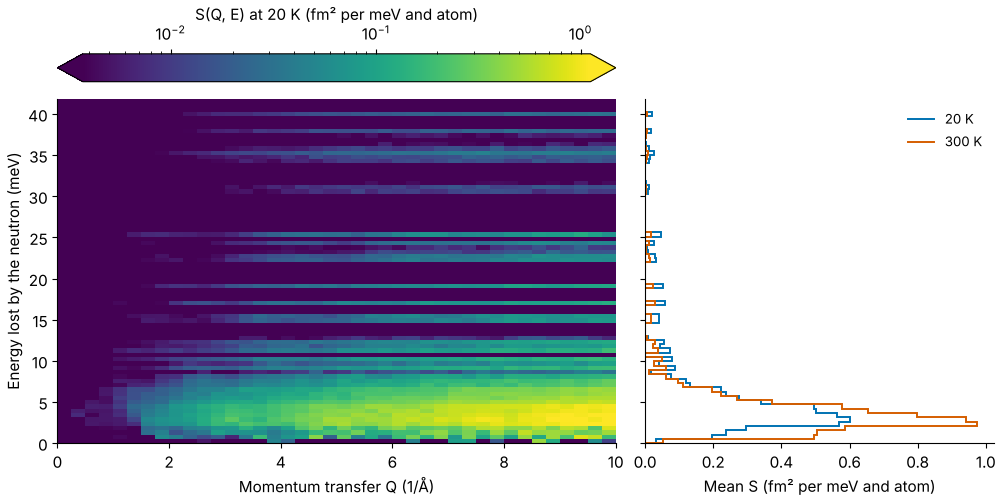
The coherent one-phonon scattering by a powder of ordering F1-1 at 20 K (left, on a logarithmic scale), and its mean over Q from 2 to 10 1/Å at two temperatures (right). The speckle comes from sampling 100 vectors in each shell of Q.

These are the peaks of the mean spectrum at 20 K. A peak is a bin, 0.52 meV wide, that stands over three combined standard errors above the dip between it and any higher one. The search starts after the first bin that lies wholly above 0.1 THz, and at most the ten highest are listed.

| Energy (meV) | THz | S (fm² per meV and atom) | Standard error of S over ten batches of directions |
| --- | --- | --- | --- |
| 2.9 | 0.70 | 0.6026 | ±0.0125 |
| 9.2 | 2.21 | 0.0884 | ±0.0014 |
| 10.2 | 2.47 | 0.0784 | ±0.0016 |
| 11.2 | 2.72 | 0.0734 | ±0.0023 |
| 12.3 | 2.97 | 0.0550 | ±0.0011 |
| 15.4 | 3.73 | 0.0398 | ±0.0015 |
| 17.0 | 4.11 | 0.0581 | ±0.0008 |
| 19.1 | 4.61 | 0.0527 | ±0.0009 |
| 22.2 | 5.37 | 0.0319 | ±0.0003 |
| 25.4 | 6.13 | 0.0462 | ±0.0010 |

## Ordering S9

The phonons are the learned potential's, from a supercell of 1120 atoms. In each of 40 shells of Q, 0.25 1/Å thick, 100 vectors were drawn at random. The table gives S(Q, E) in thousandths of fm² per meV and atom, averaged over ranges of Q in 1/Å. Empty rows are skipped. Below the optical modes the scattering comes from few of the vectors, and is the least sure. Warming fills the low modes, but its thermal factor also weakens every one-phonon line, so the warm spectrum can lie under the cold one at high energies.

| Energy (meV) | 20 K, Q 0 to 2 | 20 K, Q 2 to 4 | 20 K, Q 4 to 6 | 20 K, Q 6 to 8 | 20 K, Q 8 to 10 | 300 K, Q 2 to 10 |
| --- | --- | --- | --- | --- | --- | --- |
| 0.0 to 1.0 | 5.9 | 23.8 | 80.0 | 110.3 | 362.6 | 271.1 |
| 1.0 to 2.1 | 10.3 | 89.0 | 242.6 | 437.1 | 611.8 | 640.3 |
| 2.1 to 3.1 | 20.2 | 166.9 | 451.4 | 768.1 | 1089.0 | 927.1 |
| 3.1 to 4.2 | 17.1 | 147.9 | 371.6 | 661.0 | 938.7 | 653.4 |
| 4.2 to 5.2 | 13.2 | 116.4 | 292.2 | 499.6 | 727.1 | 426.1 |
| 5.2 to 6.3 | 10.6 | 75.7 | 193.4 | 344.0 | 493.5 | 241.6 |
| 6.3 to 7.3 | 4.2 | 35.2 | 87.7 | 156.1 | 224.4 | 101.2 |
| 7.3 to 8.3 | 3.6 | 28.7 | 75.4 | 129.9 | 189.2 | 80.0 |
| 8.3 to 9.4 | 1.4 | 11.1 | 27.5 | 47.2 | 67.5 | 24.2 |
| 9.4 to 10.4 | 3.0 | 20.6 | 46.6 | 89.2 | 123.3 | 38.5 |
| 10.4 to 11.5 | 0.0 | 0.0 | 0.2 | 0.1 | 0.4 | 0.1 |
| 11.5 to 12.5 | 3.4 | 17.6 | 45.0 | 81.7 | 119.5 | 30.8 |
| 13.6 to 14.6 | 2.5 | 11.8 | 27.9 | 49.8 | 71.2 | 16.3 |
| 14.6 to 15.6 | 1.3 | 5.1 | 13.1 | 24.2 | 33.0 | 7.5 |
| 16.7 to 17.7 | 1.1 | 8.3 | 19.9 | 35.0 | 51.9 | 13.0 |
| 18.8 to 19.8 | 1.2 | 6.9 | 18.0 | 30.1 | 46.4 | 10.4 |
| 21.9 to 22.9 | 1.8 | 8.0 | 20.3 | 37.8 | 57.5 | 12.2 |
| 22.9 to 24.0 | 0.4 | 1.3 | 3.7 | 6.5 | 11.3 | 2.1 |
| 24.0 to 25.0 | 1.0 | 4.1 | 10.3 | 19.2 | 28.8 | 5.9 |
| 25.0 to 26.1 | 1.6 | 5.0 | 14.9 | 29.1 | 44.0 | 7.4 |
| 30.2 to 31.3 | 0.2 | 2.2 | 4.9 | 6.9 | 7.8 | 1.6 |
| 31.3 to 32.3 | 0.3 | 2.1 | 5.2 | 7.5 | 7.8 | 1.6 |
| 33.4 to 34.4 | 0.2 | 1.9 | 4.2 | 6.8 | 7.6 | 1.6 |
| 34.4 to 35.5 | 0.9 | 6.9 | 15.2 | 24.5 | 25.8 | 5.6 |
| 35.5 to 36.5 | 0.5 | 3.3 | 7.8 | 10.7 | 13.2 | 2.7 |
| 37.5 to 38.6 | 0.5 | 3.9 | 8.9 | 12.1 | 15.2 | 2.9 |
| 38.6 to 39.6 | 0.1 | 0.8 | 2.2 | 3.1 | 3.0 | 0.6 |
| 39.6 to 40.7 | 0.4 | 2.7 | 5.9 | 8.6 | 11.4 | 1.9 |

These are the peaks of the mean spectrum at 20 K. A peak is a bin, 0.52 meV wide, that stands over three combined standard errors above the dip between it and any higher one. The search starts after the first bin that lies wholly above 0.1 THz, and at most the ten highest are listed.

| Energy (meV) | THz | S (fm² per meV and atom) | Standard error of S over ten batches of directions |
| --- | --- | --- | --- |
| 2.3 | 0.57 | 0.6361 | ±0.0137 |
| 6.0 | 1.45 | 0.3106 | ±0.0027 |
| 7.6 | 1.83 | 0.1366 | ±0.0019 |
| 9.1 | 2.21 | 0.0766 | ±0.0014 |
| 10.2 | 2.46 | 0.0741 | ±0.0013 |
| 11.7 | 2.84 | 0.0947 | ±0.0012 |
| 14.3 | 3.47 | 0.0405 | ±0.0008 |
| 15.4 | 3.72 | 0.0377 | ±0.0005 |
| 16.9 | 4.10 | 0.0575 | ±0.0008 |
| 22.2 | 5.36 | 0.0380 | ±0.0005 |

## Limits

As a test, six supercells were drawn from the harmonic phonons' own distribution of displacements, with zero-point motion. This is the rms force that the harmonic constants miss in them, as a share of the whole, at the first of 100, 300 and 600 K where it passes 40%. The test's supercell is smaller than the phonons', and has harmonic constants of its own. A large share need not shift an element's mean frequency much.

| T (K) | All atoms of ordering F1-1 | Li | Ag | In | I | Au |
| --- | --- | --- | --- | --- | --- | --- |
| 300 | 39% | 41% | 65% | 29% | 35% | 43% |
| 600 | 63% | 53% | 84% | 38% | 49% | 76% |

| T (K) | All atoms of ordering S9 | Li | Ag | In | I | Au |
| --- | --- | --- | --- | --- | --- | --- |
| 100 | 29% | 33% | 57% | 17% | 23% | 37% |
| 300 | 54% | 42% | 83% | 31% | 37% | 71% |

The bars cover the sampling alone. Incoherent scattering, absorption, scattering by several phonons and the modes' widths are left out, as is which Q and E an instrument can reach. In ordering F1-1 63% of the rms force at 600 K isn't harmonic, so its values at that temperature and above are rough. For Ag in ordering F1-1 65% of the rms force isn't harmonic at 300 K, so that element's motion is rough from there. In ordering S9 54% of the rms force at 300 K isn't harmonic, so its values at that temperature and above are rough. For Ag in ordering S9 57% of the rms force isn't harmonic at 100 K, so that element's motion is rough from there. No separate long-range electric term is added to the phonons, so the splitting of longitudinal from transverse optical modes is missing at Γ and rough near it. Neutrons are strongly absorbed by natural In, and that absorption is left out.
